# Local structure and the atoms' vibrations: KRbTa3AuO9, polymorph S25

The nominal charges in KRbTa3AuO9 are K +1, Rb +1, Ta +5, Au +1 and O -2.

The phonons here are calculated in the learned interatomic potential that was used for the structure search.

Total scattering and X-ray absorption fine structure see distances between atoms, blurred by vibration. Neighbours tend to move together, so the blur is less than their separate motions would give. For two atoms joined by the unit vector d, the mean square relative displacement is σ² = d·U₁·d + d·U₂·d − 2⟨(d·u₁)(d·u₂)⟩, where U is an atom's own mean square displacement and the last term is summed over all the phonons with their phases.

## Polymorph S25

The phonons are the learned potential's, from a supercell of 2400 atoms and a mesh of 8×8×6 wave vectors. Distances are those of its static structure, with no thermal expansion.

### Near contacts

Each row is a set of contacts that symmetry makes equal, in the first shell of its two elements. Two elements are listed if their shortest distance is within 1.25 times the larger of their nearest-neighbour distances. A shell ends at the widest gap in their distances that begins within 1.35 times the shortest. σ² is in Å². The last column is the share of the two atoms' separate motion at 300 K that their moving together removes.

| Pair | Length (Å) | In the primitive cell | σ² at 20 K | σ² at 100 K | σ² at 200 K | σ² at 300 K | σ² at 450 K | σ² at 600 K | Correlation |
| --- | --- | --- | --- | --- | --- | --- | --- | --- | --- |
| K–O | 2.540 | 2 | 0.0043 | 0.0047 | 0.0061 | 0.0080 | 0.0112 | 0.0145 | 51% |
| K–O | 2.554 | 2 | 0.0044 | 0.0048 | 0.0064 | 0.0083 | 0.0116 | 0.0150 | 49% |
| K–O | 2.562 | 2 | 0.0046 | 0.0053 | 0.0074 | 0.0098 | 0.0138 | 0.0180 | 43% |
| K–O | 2.650 | 2 | 0.0045 | 0.0056 | 0.0082 | 0.0113 | 0.0161 | 0.0211 | 39% |
| K–O | 2.736 | 2 | 0.0069 | 0.0087 | 0.0132 | 0.0185 | 0.0268 | 0.0353 | 46% |
| K–O | 2.755 | 2 | 0.0061 | 0.0076 | 0.0115 | 0.0159 | 0.0230 | 0.0302 | 33% |
| K–O | 2.770 | 2 | 0.0074 | 0.0096 | 0.0149 | 0.0210 | 0.0306 | 0.0404 | 45% |
| K–O | 2.817 | 2 | 0.0065 | 0.0082 | 0.0125 | 0.0175 | 0.0253 | 0.0333 | 27% |
| K–O | 2.962 | 2 | 0.0079 | 0.0103 | 0.0162 | 0.0229 | 0.0333 | 0.0440 | 16% |
| K–O | 2.992 | 2 | 0.0077 | 0.0099 | 0.0155 | 0.0218 | 0.0318 | 0.0419 | 15% |
| K–O | 3.084 | 2 | 0.0089 | 0.0124 | 0.0202 | 0.0290 | 0.0425 | 0.0562 | 10% |
| K–O | 3.115 | 2 | 0.0089 | 0.0123 | 0.0202 | 0.0289 | 0.0425 | 0.0561 | 10% |
| K–O | 3.260 | 2 | 0.0105 | 0.0176 | 0.0307 | 0.0446 | 0.0660 | 0.0875 | −12% |
| K–O | 3.295 | 2 | 0.0104 | 0.0170 | 0.0294 | 0.0427 | 0.0630 | 0.0836 | −11% |
| Rb–O | 2.601 | 2 | 0.0033 | 0.0039 | 0.0053 | 0.0069 | 0.0097 | 0.0126 | 59% |
| Rb–O | 2.634 | 2 | 0.0034 | 0.0040 | 0.0056 | 0.0074 | 0.0103 | 0.0134 | 53% |
| Rb–O | 2.637 | 2 | 0.0036 | 0.0042 | 0.0059 | 0.0078 | 0.0110 | 0.0143 | 55% |
| Rb–O | 2.659 | 2 | 0.0037 | 0.0044 | 0.0061 | 0.0082 | 0.0115 | 0.0150 | 54% |
| Rb–O | 2.799 | 2 | 0.0051 | 0.0061 | 0.0089 | 0.0122 | 0.0175 | 0.0230 | 54% |
| Rb–O | 2.813 | 2 | 0.0053 | 0.0071 | 0.0109 | 0.0153 | 0.0221 | 0.0291 | 55% |
| Rb–O | 2.819 | 2 | 0.0052 | 0.0065 | 0.0096 | 0.0133 | 0.0192 | 0.0253 | 53% |
| Rb–O | 2.821 | 2 | 0.0054 | 0.0071 | 0.0109 | 0.0152 | 0.0220 | 0.0290 | 55% |
| Rb–O | 3.056 | 2 | 0.0067 | 0.0092 | 0.0148 | 0.0210 | 0.0307 | 0.0406 | 14% |
| Rb–O | 3.078 | 2 | 0.0067 | 0.0091 | 0.0145 | 0.0207 | 0.0302 | 0.0399 | 15% |
| Rb–O | 3.198 | 2 | 0.0076 | 0.0121 | 0.0204 | 0.0295 | 0.0434 | 0.0575 | 1% |
| Rb–O | 3.205 | 2 | 0.0080 | 0.0132 | 0.0226 | 0.0328 | 0.0483 | 0.0641 | −3% |
| Ta–O | 1.803 | 2 | 0.0014 | 0.0014 | 0.0014 | 0.0015 | 0.0017 | 0.0019 | 87% |
| Ta–O | 1.853 | 2 | 0.0015 | 0.0015 | 0.0016 | 0.0017 | 0.0020 | 0.0024 | 84% |
| Ta–O | 1.860 | 2 | 0.0015 | 0.0016 | 0.0016 | 0.0018 | 0.0021 | 0.0025 | 84% |
| Ta–O | 1.863 | 2 | 0.0016 | 0.0016 | 0.0018 | 0.0020 | 0.0024 | 0.0029 | 81% |
| Ta–O | 1.869 | 2 | 0.0017 | 0.0017 | 0.0018 | 0.0020 | 0.0025 | 0.0030 | 80% |
| Ta–O | 1.882 | 2 | 0.0017 | 0.0018 | 0.0019 | 0.0022 | 0.0027 | 0.0032 | 77% |
| Ta–O | 1.883 | 2 | 0.0017 | 0.0018 | 0.0020 | 0.0022 | 0.0028 | 0.0034 | 77% |
| Ta–O | 1.893 | 2 | 0.0017 | 0.0018 | 0.0020 | 0.0023 | 0.0029 | 0.0035 | 79% |
| Ta–O | 1.898 | 2 | 0.0018 | 0.0019 | 0.0021 | 0.0024 | 0.0030 | 0.0037 | 77% |
| Ta–O | 1.920 | 2 | 0.0019 | 0.0020 | 0.0022 | 0.0025 | 0.0032 | 0.0039 | 79% |
| Ta–O | 1.922 | 2 | 0.0019 | 0.0020 | 0.0022 | 0.0025 | 0.0031 | 0.0038 | 83% |
| Ta–O | 1.924 | 2 | 0.0019 | 0.0020 | 0.0022 | 0.0025 | 0.0032 | 0.0039 | 79% |
| Ta–O | 1.928 | 2 | 0.0020 | 0.0020 | 0.0022 | 0.0026 | 0.0033 | 0.0040 | 82% |
| Ta–O | 1.929 | 2 | 0.0019 | 0.0020 | 0.0022 | 0.0025 | 0.0031 | 0.0039 | 81% |
| Ta–O | 1.950 | 2 | 0.0020 | 0.0021 | 0.0024 | 0.0028 | 0.0036 | 0.0044 | 75% |
| Ta–O | 1.961 | 2 | 0.0021 | 0.0022 | 0.0024 | 0.0028 | 0.0036 | 0.0045 | 79% |
| Ta–O | 1.963 | 2 | 0.0021 | 0.0022 | 0.0025 | 0.0030 | 0.0038 | 0.0048 | 75% |
| Ta–O | 1.965 | 2 | 0.0019 | 0.0020 | 0.0023 | 0.0028 | 0.0036 | 0.0045 | 75% |
| Ta–O | 1.967 | 2 | 0.0021 | 0.0022 | 0.0024 | 0.0028 | 0.0036 | 0.0045 | 76% |
| Ta–O | 1.969 | 2 | 0.0021 | 0.0022 | 0.0024 | 0.0028 | 0.0036 | 0.0045 | 76% |
| Ta–O | 1.977 | 2 | 0.0020 | 0.0021 | 0.0025 | 0.0030 | 0.0039 | 0.0049 | 72% |
| Ta–O | 1.978 | 2 | 0.0022 | 0.0023 | 0.0026 | 0.0031 | 0.0040 | 0.0049 | 79% |
| Ta–O | 1.990 | 2 | 0.0019 | 0.0020 | 0.0024 | 0.0029 | 0.0037 | 0.0047 | 73% |
| Ta–O | 1.996 | 2 | 0.0020 | 0.0022 | 0.0026 | 0.0032 | 0.0042 | 0.0052 | 69% |
| Ta–O | 2.020 | 2 | 0.0024 | 0.0025 | 0.0029 | 0.0035 | 0.0045 | 0.0057 | 76% |
| Ta–O | 2.049 | 2 | 0.0021 | 0.0023 | 0.0029 | 0.0036 | 0.0047 | 0.0060 | 66% |
| Ta–O | 2.051 | 2 | 0.0021 | 0.0024 | 0.0030 | 0.0038 | 0.0050 | 0.0064 | 63% |
| Ta–O | 2.063 | 2 | 0.0026 | 0.0028 | 0.0034 | 0.0042 | 0.0056 | 0.0072 | 62% |
| Ta–O | 2.143 | 2 | 0.0030 | 0.0034 | 0.0044 | 0.0057 | 0.0079 | 0.0102 | 49% |
| Ta–O | 2.169 | 2 | 0.0029 | 0.0032 | 0.0039 | 0.0050 | 0.0068 | 0.0087 | 54% |
| Ta–O | 2.196 | 2 | 0.0031 | 0.0035 | 0.0045 | 0.0059 | 0.0081 | 0.0105 | 46% |
| Ta–O | 2.199 | 2 | 0.0034 | 0.0039 | 0.0052 | 0.0068 | 0.0095 | 0.0124 | 48% |
| Ta–O | 2.216 | 2 | 0.0032 | 0.0036 | 0.0047 | 0.0061 | 0.0085 | 0.0109 | 43% |
| Ta–O | 2.258 | 2 | 0.0032 | 0.0037 | 0.0050 | 0.0066 | 0.0092 | 0.0119 | 47% |
| Ta–O | 2.275 | 2 | 0.0034 | 0.0039 | 0.0052 | 0.0069 | 0.0097 | 0.0126 | 40% |
| Ta–O | 2.391 | 2 | 0.0037 | 0.0045 | 0.0063 | 0.0086 | 0.0121 | 0.0159 | 39% |
| Au–O | 2.007 | 2 | 0.0019 | 0.0020 | 0.0021 | 0.0024 | 0.0030 | 0.0037 | 76% |
| Au–O | 2.008 | 2 | 0.0019 | 0.0019 | 0.0021 | 0.0025 | 0.0031 | 0.0039 | 76% |
| Au–O | 2.021 | 2 | 0.0019 | 0.0020 | 0.0022 | 0.0026 | 0.0033 | 0.0041 | 76% |
| Au–O | 2.021 | 2 | 0.0020 | 0.0020 | 0.0022 | 0.0025 | 0.0032 | 0.0039 | 75% |

Where a shell is narrow, a measurement sees its thermal σ² and the static variance of its lengths added together. By kind, and split at any gap of over 0.2 Å, these are:

| Pair | Contacts in the primitive cell | Mean length (Å) | Static variance (Å²) | Thermal σ² at 20 K (Å²) | At 300 K | Range of lengths (Å) | Range of σ² at 300 K |
| --- | --- | --- | --- | --- | --- | --- | --- |
| K–O | 28 | 2.864 | 0.0612 | 0.0071 | 0.0215 | 2.540 to 3.295 | 0.0080 to 0.0446 |
| Rb–O from 2.60 Å | 16 | 2.723 | 0.0084 | 0.0044 | 0.0108 | 2.601 to 2.821 | 0.0069 to 0.0153 |
| Rb–O from 3.06 Å | 8 | 3.134 | 0.0046 | 0.0072 | 0.0260 | 3.056 to 3.205 | 0.0207 to 0.0328 |
| Ta–O | 72 | 2.005 | 0.0189 | 0.0022 | 0.0035 | 1.803 to 2.391 | 0.0015 to 0.0086 |
| Au–O | 8 | 2.014 | 0.0000 | 0.0019 | 0.0025 | 2.007 to 2.021 | 0.0024 to 0.0026 |

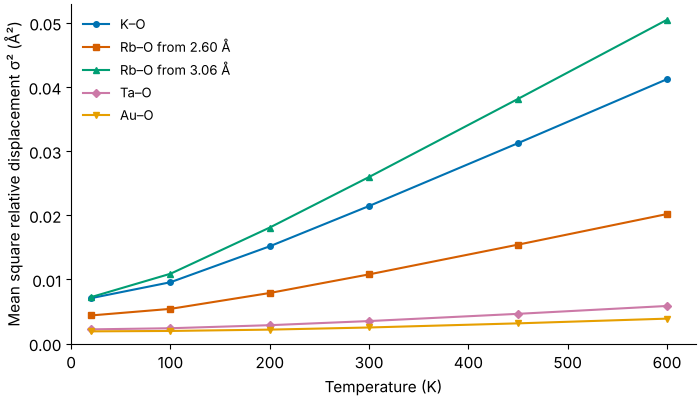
The mean σ² of each kind of near contact in S25. A stiff bond has a small value that rises slowly.

### Pair distribution

Every pair within 13.5 Å adds a Gaussian of variance σ² at its distance. With ρᵢⱼ(r) the pairs of two elements per Å and per atom, each counted from both of its atoms, ρ the atoms per Å³ and w an element's weight, G(r) = Σ wᵢ·wⱼ·ρᵢⱼ(r)/(⟨w⟩²·r) − 4πr·ρ. Here ρ = 1/15.648. For X-rays w is taken as the atomic number, and for neutrons it is the natural element's scattering length in pymatgen's table. At 300 K, in 1/Å²:

| r (Å) | X-rays | neutrons |
| --- | --- | --- |
| 1.20 | −0.96 | −0.96 |
| 1.30 | −1.04 | −1.04 |
| 1.40 | −1.12 | −1.12 |
| 1.50 | −1.20 | −1.20 |
| 1.60 | −1.28 | −1.28 |
| 1.70 | −1.36 | −1.35 |
| 1.80 | −0.57 | −0.14 |
| 1.90 | 1.73 | 3.34 |
| 2.00 | 1.59 | 3.19 |
| 2.10 | −0.62 | −0.09 |
| 2.20 | −1.04 | −0.68 |
| 2.30 | −1.42 | −1.20 |
| 2.40 | −1.74 | −1.50 |
| 2.50 | −1.77 | −0.82 |
| 2.60 | −1.69 | 0.02 |
| 2.70 | −1.70 | 0.72 |
| 2.80 | −1.75 | 1.45 |
| 2.90 | −1.85 | 1.42 |
| 3.00 | −2.02 | 0.28 |
| 3.10 | −2.00 | −1.00 |
| 3.20 | 0.01 | −1.23 |
| 3.30 | 2.79 | −0.75 |
| 3.40 | 1.22 | −0.88 |
| 3.50 | 0.74 | −0.78 |
| 3.60 | 2.21 | −0.23 |
| 3.70 | 4.04 | 0.57 |
| 3.80 | 4.55 | 1.21 |
| 3.90 | 5.02 | 1.64 |
| 4.00 | −0.09 | 0.20 |
| 4.10 | −1.16 | −0.56 |
| 4.20 | −0.47 | −0.56 |
| 4.30 | 0.91 | 0.02 |
| 4.40 | 1.65 | 0.41 |
| 4.50 | 0.85 | 0.32 |
| 4.60 | −0.49 | 0.29 |
| 4.70 | −1.33 | 0.39 |
| 4.80 | −1.14 | 0.58 |
| 4.90 | −0.86 | 0.66 |
| 5.00 | −1.85 | 0.09 |
| 5.10 | −1.89 | −0.43 |
| 5.20 | −1.15 | −0.60 |
| 5.30 | −0.98 | −0.53 |
| 5.40 | −1.84 | −0.70 |
| 5.50 | −2.34 | −1.09 |
| 5.60 | −1.86 | −1.18 |
| 5.70 | −1.31 | −0.87 |
| 5.80 | −0.70 | −0.74 |
| 5.90 | −0.88 | −0.76 |
| 6.00 | −1.02 | −0.33 |
| 6.10 | −0.30 | 0.41 |
| 6.20 | 0.45 | 0.62 |
| 6.30 | 0.73 | 0.32 |
| 6.40 | 1.85 | 0.40 |
| 6.50 | 2.65 | 0.70 |
| 6.60 | 1.58 | 0.69 |
| 6.70 | 0.33 | 0.38 |
| 6.80 | 0.68 | 0.10 |
| 6.90 | 1.48 | 0.08 |
| 7.00 | 1.24 | 0.12 |
| 7.10 | 0.22 | −0.11 |
| 7.20 | −0.52 | −0.39 |
| 7.30 | −0.32 | −0.21 |
| 7.40 | 0.80 | 0.58 |
| 7.50 | 1.70 | 1.29 |
| 7.60 | 1.91 | 1.47 |
| 7.70 | 2.39 | 1.41 |
| 7.80 | 1.57 | 0.90 |
| 7.90 | −0.11 | 0.01 |
| 8.00 | −0.94 | −0.94 |

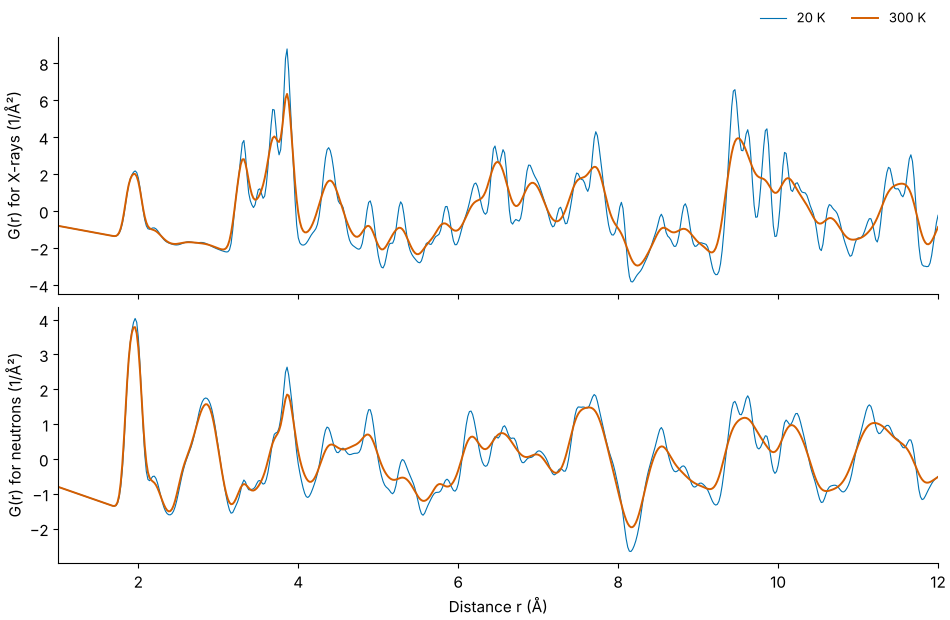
The reduced pair distribution function of S25 at 20 and 300 K, weighted for X-rays and for neutrons. The peaks' widths come from harmonic vibration alone, with no instrument's blur.

### Kinetic energies and isotopes

An atom's kinetic energy K is half of its share of every mode's energy, and its mean force constant is its mass times its mean square angular frequency. K exceeds the classical 3kT/2 by an amount that, when hot, goes as the force constant over the mass, so among one element's sites the stiffest draws the heavy isotopes most. Modes too soft to count elsewhere are given their classical energy here. For a nominal isotope one unit heavier than the element's mean mass m, whether or not it has one, ln β = (K/kT − 3/2)/(m + 1), to first order in the mass. For the first site below at 300 K that is (54.649/25.852 − 1.5)/(16.00 + 1) = 36.12×10⁻³. Between two phases at equilibrium the difference of their 1000 ln β is the vibrational part of the fractionation, per thousand. In the heaviest elements the nucleus's size matters more.

| Element | Atoms | Nearest neighbour (Å) | K at 20 K (meV) | K at 300 K | K at 600 K | Force constant (N/m) | 1000 ln β at 300 K | At 600 K |
| --- | --- | --- | --- | --- | --- | --- | --- | --- |
| O | 2 | 1.803 | 39.081 | 54.649 | 86.582 | 242 | 36.12 | 10.27 |
| O | 2 | 2.063 | 43.304 | 54.503 | 86.027 | 221 | 35.78 | 9.64 |
| O | 2 | 1.961 | 44.564 | 56.422 | 87.273 | 256 | 40.15 | 11.06 |
| O | 2 | 1.924 | 44.614 | 56.423 | 87.265 | 256 | 40.15 | 11.05 |
| O | 2 | 1.893 | 39.419 | 54.693 | 86.601 | 242 | 36.22 | 10.29 |
| O | 2 | 1.863 | 40.163 | 55.302 | 86.993 | 253 | 37.60 | 10.74 |
| O | 2 | 1.860 | 43.439 | 56.497 | 87.547 | 266 | 40.32 | 11.37 |
| O | 2 | 1.853 | 43.653 | 56.581 | 87.593 | 268 | 40.51 | 11.42 |
| O | 2 | 2.021 | 44.211 | 55.281 | 86.501 | 234 | 37.55 | 10.18 |
| O | 2 | 2.007 | 43.255 | 54.817 | 86.261 | 228 | 36.50 | 9.90 |
| O | 2 | 1.920 | 44.423 | 56.667 | 87.450 | 261 | 40.71 | 11.26 |
| O | 2 | 1.929 | 44.679 | 56.822 | 87.550 | 264 | 41.06 | 11.37 |
| O | 2 | 1.922 | 44.462 | 56.568 | 87.384 | 259 | 40.48 | 11.18 |
| O | 2 | 1.928 | 44.417 | 56.555 | 87.384 | 259 | 40.45 | 11.18 |
| O | 2 | 1.883 | 39.106 | 54.149 | 86.233 | 232 | 34.98 | 9.87 |
| O | 2 | 1.882 | 39.297 | 53.993 | 86.087 | 227 | 34.62 | 9.71 |
| O | 2 | 1.869 | 39.875 | 54.413 | 86.353 | 234 | 35.58 | 10.01 |
| O | 2 | 1.898 | 39.080 | 53.982 | 86.115 | 228 | 34.60 | 9.74 |
| K | 2 | 2.540 | 13.158 | 40.492 | 78.425 | 54 | 1.65 | 0.42 |
| K | 2 | 2.562 | 13.252 | 40.435 | 78.395 | 52 | 1.60 | 0.40 |
| Rb | 2 | 2.601 | 10.043 | 39.764 | 78.054 | 68 | 0.44 | 0.11 |
| Rb | 2 | 2.637 | 8.823 | 39.573 | 77.957 | 55 | 0.36 | 0.09 |
| Ta | 2 | 1.863 | 17.763 | 42.614 | 79.589 | 597 | 0.82 | 0.22 |
| Ta | 2 | 1.882 | 17.526 | 42.446 | 79.488 | 566 | 0.78 | 0.21 |
| Ta | 2 | 1.803 | 17.031 | 42.594 | 79.602 | 604 | 0.81 | 0.22 |
| Ta | 2 | 1.883 | 17.306 | 42.357 | 79.439 | 551 | 0.76 | 0.20 |
| Ta | 2 | 1.853 | 17.091 | 42.343 | 79.440 | 553 | 0.76 | 0.20 |
| Ta | 2 | 1.860 | 17.042 | 42.393 | 79.473 | 563 | 0.77 | 0.20 |
| Au | 2 | 2.008 | 9.580 | 40.001 | 78.192 | 202 | 0.24 | 0.06 |
| Au | 2 | 2.007 | 9.664 | 40.015 | 78.199 | 204 | 0.24 | 0.06 |

## Limits

As a test, six supercells were drawn from the harmonic phonons' own distribution of displacements, with zero-point motion. This is the rms force that the harmonic constants miss in them, as a share of the whole, at the first of 100, 300 and 600 K where it passes 40%. The test's supercell is smaller than the phonons', and has harmonic constants of its own. A large share need not shift an element's mean frequency much.

| T (K) | All atoms of S25 | O | K | Rb | Ta | Au |
| --- | --- | --- | --- | --- | --- | --- |
| 600 | 31% | 30% | 40% | 41% | 32% | 25% |

The motion is harmonic, so the peaks are symmetric. These values have no error bar of their own. For Rb in S25 41% of the rms force isn't harmonic at 600 K, so that element's motion is rough from there. No separate long-range electric term is added to the phonons, so the splitting of longitudinal from transverse optical modes is missing at Γ and rough near it. The K–O shell has no clear end, as the next distance after 3.295 Å is 3.466 Å.
